# Growing a film: the amorphous limit and substrates: SrSn3PbTe9, polymorph F1

The nominal charges in SrSn3PbTe9 are Sr +2, Sn +4, Pb +4 and Te -2.

Five copies of S1, of 126 atoms each, were melted in the learned potential at 2000 K, which is superheated and no melting point, and held there for 8 ps. Each liquid was relaxed as it stood, and also cooled from 1500 to 400 K at 34.4 K/ps and then relaxed.

To melt it, the crystal was expanded and heated in steps. The slowest element's mean square displacement in each step, as the median of the five, and then in each held liquid over its second half:
```
1200 K  1.06 Å²
1600 K  3.15 Å²
2000 K  8.90 Å²
in the liquids: 12.9 11.7 18.1 17.6 19.8 Å²
```

Energies in meV/atom at 0 K. Strongest Bragg peak (S1 has 1.00; above 0.5 not counted as a glass). Share of the nominal anions bonded to another one.
```
melt  quench   E - E(S1)  V/V(S1)  Bragg peak  paired anions
   1  at once     +123.3     1.09        0.13           0.81
   2  at once     +135.6     1.08        0.10           0.83
   3  at once     +113.6     1.10        0.12           0.78
   4  at once     +139.0     1.09        0.17           0.83
   5  at once     +144.7     1.12        0.11           0.85
   1  cooled      +107.5     1.08        0.11           0.78
   2  cooled      +111.4     1.09        0.14           0.79
   3  cooled      +110.4     1.08        0.13           0.75
   4  cooled      +110.2     1.07        0.15           0.80
   5  cooled      +110.1     1.07        0.11           0.79
at once: 5 glasses, lowest +113.6, mean +131.2, standard deviation 12.6
cooled: 5 glasses, lowest +107.5, mean +109.9, standard deviation 1.4
```

The samples are small and were cooled in picoseconds, so a real amorphous film would lie lower, and the limit is an upper bound. The standard deviation is between melts, and leaves out the error of the potential. Only lattices were compared, with nothing calculated of the interface or of reactions at it. Matches in large cells often arise by chance. The glasses have more bonds between anions than the crystal, so they aren't quite the same compound in another arrangement.

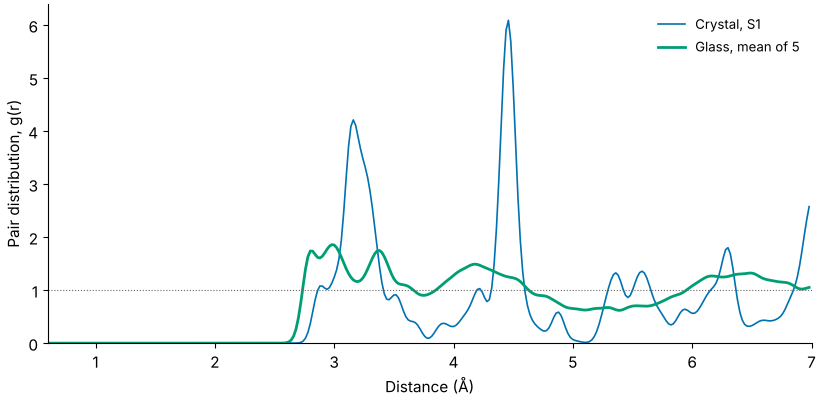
The pair distribution of all atoms in S1 and in the cooled glasses, broadened by 0.05 Å.

Each close polymorph's matches follow. Planes are indexed in the conventional cell on the first line, and a positive strain stretches the film.

```
F1: P1, a b c 4.474 13.562 23.084, angles 78.8 89.1 90.0, from DFT, at this ordering's positions with shared sites taken as one
substrate  face        film plane  cells, film:substrate  area (Å²)  film's strains (%)
KCl        (0 0 1)     (0 0 1)                       1:3       58.2  -1.53 -2.55
TiO2       (0 0 1)     (0 0 1)                       1:3       63.0  +2.43 +1.37
MgF2       (0 0 1)     (0 0 1)                       1:3       63.3  +2.71 +1.64
BaF2       (1 1 0)     (0 1 1)                       1:4      107.5  +1.27 -2.66
Cu         (1 1 1)     (0 1 0)                      1:18       98.8  -1.37 -2.98
LiF        (0 0 1)     (0 0 1)                      2:15      118.6  -0.61 -1.64
substrates that match: 6 of 29
```

```
F3: P1, a b c 4.437 13.582 23.220, angles 101.0 90.4 90.0, from DFT, at this ordering's positions with shared sites taken as one
substrate  face        film plane  cells, film:substrate  area (Å²)  film's strains (%)
KCl        (0 0 1)     (0 0 1)                       1:3       58.2  -0.72 -2.69
BaF2       (1 1 0)     (0 1 -1)                      1:4      107.5  +0.47 -1.79
Cu         (1 1 1)     (0 1 -1)                     1:20      109.8  +2.54 -1.75
LiF        (0 0 1)     (0 0 1)                      2:15      118.6  +0.21 -1.79
substrates that match: 4 of 29
```

Those substrates' conventional cells, in Å, as relaxed in r²SCAN+rVV10:
```
KCl      Fm-3m     6.230 6.230 6.230
TiO2     P4_2/mnm  4.583 4.583 2.951
MgF2     P4_2/mnm  4.595 4.595 3.030
BaF2     Fm-3m     6.166 6.166 6.166
Cu       Fm-3m     3.561 3.561 3.561
LiF      Fm-3m     3.977 3.977 3.977
```
